# The statistical mechanics of Na3LiGa2Cu3Ag3I12

The nominal charges in Na3LiGa2Cu3Ag3I12 are Na +1, Li +1, Ga +1, Cu +1, Ag +1 and I -1. This works out the orderings within each of its polymorphs, which polymorph is lowest at each temperature, and whether it would split into other compounds. These energies come from a learned interatomic potential, not from DFT, and are for static structures at zero pressure. Heights are in meV per atom above the lowest state that the search found. A structure is given by its space group, its conventional cell in Å and degrees, and one atom of each site, with its Wyckoff position and fractional coordinates. Wave vectors and meshes refer to the primitive cell that was calculated, which isn't always the one printed. An atom's neighbours are those within 1.2 times the distance of its nearest, with each distance scaled by the two atoms' covalent radii, and any within the sum of those radii.

## Exchanges

The energy in eV to exchange two atoms and relax, from the cheapest to the dearest exchange tried:
In S2, in a cell of 48 atoms: Li with Na, 0.04 to 0.10; Li with Cu, 0.32 to 0.37; Li with Ga, 0.23 to 0.30; Li with Ag, 0.07 to 0.13; Na with Cu, 0.71 to 0.83; Na with Ga, 0.22 to 0.36; Na with Ag, 0.40 to 0.48; Cu with Ga, 0.57 to 1.10; Cu with Ag, 0.00 to 0.10; Ga with Ag, 0.37 to 0.79.
In S30, in a cell of 48 atoms: Li with Na, 0.05 to 0.13; Li with Cu, 0.30 to 0.39; Li with Ga, 0.37 to 0.54; Li with Ag, 0.07 to 0.10; Na with Cu, 0.67 to 0.81; Na with Ga, 0.41 to 0.48; Na with Ag, 0.30 to 0.51; Cu with Ga, 0.62 to 0.95; Cu with Ag, 0.05 to 0.13; Ga with Ag, 0.50 to 0.91.
In S40, in a cell of 48 atoms: Li with Na, 0.04 to 0.13; Li with Cu, 0.32 to 0.44; Li with Ga, 0.37 to 0.53; Li with Ag, 0.08 to 0.11; Na with Cu, 0.66 to 0.92; Na with Ga, 0.41 to 0.48; Na with Ag, 0.29 to 0.51; Cu with Ga, 0.62 to 0.99; Cu with Ag, 0.05 to 0.13; Ga with Ag, 0.38 to 0.97.
In S42, in a cell of 48 atoms: Li with Na, 0.02 to 0.13; Li with Cu, 0.23 to 0.39; Li with Ga, 0.34 to 0.52; Li with Ag, 0.07 to 0.11; Na with Cu, 0.51 to 0.85; Na with Ga, 0.36 to 0.43; Na with Ag, 0.28 to 0.48; Cu with Ga, 0.51 to 0.90; Cu with Ag, 0.06 to 0.13; Ga with Ag, 0.47 to 0.91.
In S105, in a cell of 48 atoms: Li with Na, -0.02 to 0.10; Li with Cu, 0.24 to 0.34; Li with Ga, 0.41 to 0.52; Li with Ag, 0.13 to 0.16; Na with Cu, 0.54 to 0.80; Na with Ga, 0.36 to 0.40; Na with Ag, 0.18 to 0.50; Cu with Ga, 0.42 to 1.06; Cu with Ag, 0.06 to 0.14; Ga with Ag, 0.36 to 0.95.
In S107, in a cell of 48 atoms: Li with Na, 0.04 to 0.10; Li with Cu, 0.32 to 0.42; Li with Ga, 0.16 to 0.20; Li with Ag, 0.09 to 0.17; Na with Cu, 0.70 to 0.92; Na with Ga, 0.15 to 0.26; Na with Ag, 0.26 to 0.45; Cu with Ga, 0.60 to 1.00; Cu with Ag, 0.05 to 0.22; Ga with Ag, 0.13 to 0.32.
In S108, in a cell of 48 atoms: Li with Na, 0.04 to 0.11; Li with Cu, 0.24 to 0.31; Li with Ga, 0.22 to 0.35; Li with Ag, 0.06 to 0.20; Na with Cu, 0.62 to 0.97; Na with Ga, 0.29 to 0.37; Na with Ag, 0.14 to 0.58; Cu with Ga, 0.67 to 1.08; Cu with Ag, 0.01 to 0.37; Ga with Ag, 0.24 to 0.68.
In S110, in a cell of 48 atoms: Li with Na, 0.01 to 0.05; Li with Cu, 0.22 to 0.27; Li with Ga, 0.20 to 0.27; Li with Ag, 0.09 to 0.17; Na with Cu, 0.49 to 0.69; Na with Ga, 0.19 to 0.26; Na with Ag, 0.35 to 0.45; Cu with Ga, 0.45 to 0.98; Cu with Ag, 0.00 to 0.16; Ga with Ag, 0.09 to 0.66.
In S113, in a cell of 48 atoms: Li with Na, 0.03 to 0.11; Li with Cu, 0.29 to 0.36; Li with Ga, 0.21 to 0.28; Li with Ag, 0.07 to 0.21; Na with Cu, 0.62 to 1.02; Na with Ga, 0.28 to 0.37; Na with Ag, 0.14 to 0.57; Cu with Ga, 0.66 to 1.07; Cu with Ag, 0.05 to 0.35; Ga with Ag, 0.23 to 0.67.
In S115, in a cell of 48 atoms: Li with Na, 0.08 to 0.11; Li with Cu, 0.29 to 0.36; Li with Ga, 0.21 to 0.34; Li with Ag, 0.06 to 0.21; Na with Cu, 0.62 to 1.02; Na with Ga, 0.29 to 0.37; Na with Ag, 0.14 to 0.57; Cu with Ga, 0.66 to 1.06; Cu with Ag, 0.05 to 0.35; Ga with Ag, 0.23 to 0.42.
In S119, in a cell of 48 atoms: Li with Na, 0.04 to 0.11; Li with Cu, 0.31 to 0.38; Li with Ga, 0.17 to 0.25; Li with Ag, 0.08 to 0.17; Na with Cu, 0.67 to 0.76; Na with Ga, 0.19 to 0.32; Na with Ag, 0.25 to 0.47; Cu with Ga, 0.56 to 0.99; Cu with Ag, 0.04 to 0.21; Ga with Ag, 0.12 to 0.67.
In S123, in a cell of 48 atoms: Li with Na, 0.07 to 0.11; Li with Cu, 0.25 to 0.31; Li with Ga, 0.40 to 0.54; Li with Ag, 0.04 to 0.14; Na with Cu, 0.65 to 0.86; Na with Ga, 0.23 to 0.36; Na with Ag, 0.15 to 0.45; Cu with Ga, 0.54 to 0.92; Cu with Ag, 0.05 to 0.28; Ga with Ag, 0.18 to 0.80.
In S2785, in a cell of 48 atoms: Li with Na, 0.16 to 0.29; Li with Cu, -0.02 to 0.08; Li with Ga, 0.14 to 0.26; Li with Ag, 0.02 to 0.06; Na with Cu, 0.01 to 0.31; Na with Ga, -0.19 to 0.10; Na with Ag, 0.12 to 0.27; Cu with Ga, -0.13 to 0.44; Cu with Ag, -0.04 to 0.17; Ga with Ag, -0.08 to 0.25.

## Framework F1

Framework F1 was taken from state S2. In its cell of 48 atoms, Li, Na, Cu, Ga and Ag share sites, which gives 34631152395840 arrangements. With the shared sites taken as alike it has space group Pm, and 4 symmetry operations map the cell on itself. 4780 distinct ones were relaxed. A lattice cluster expansion proposed most of them, by importance sampling, but every energy is the potential's own. In 2317 the atoms left the framework as they relaxed. Most random orderings don't keep this framework.

At 300 K, kT = 0.02585 eV. For F1, the 10 largest terms g exp(−ΔE/kT), with ΔE in eV for the cell of 48 atoms above its lowest ordering, and g the number of arrangements that an ordering stands for:
8462 × exp(−0.1469/0.02585) = 28.79
2.221e+04 × exp(−0.1751/0.02585) = 25.4
6917 × exp(−0.1490/0.02585) = 21.73
1.094e+04 × exp(−0.1632/0.02585) = 19.79
5144 × exp(−0.1445/0.02585) = 19.2
1.686e+04 × exp(−0.1771/0.02585) = 17.84
2543 × exp(−0.1305/0.02585) = 16.35
1.253e+04 × exp(−0.1802/0.02585) = 11.75
585.6 × exp(−0.1027/0.02585) = 11.04
1453 × exp(−0.1268/0.02585) = 10.78
The other 4770 orderings add 761.8.
Z = 944.4, so F = −kT ln Z = -0.1771 eV for the cell, or -3.69 meV/atom. The mean ΔE is 0.1874 eV, so S = ln Z + ⟨ΔE⟩/kT = 6.851 + 7.251 = 14.101 k for the cell, against ln 34631152395840 = 31.176 k for a random arrangement.

At 900 K, kT = 0.07756 eV. For F1, the 10 largest terms g exp(−ΔE/kT), with ΔE in eV for the cell of 48 atoms above its lowest ordering, and g the number of arrangements that an ordering stands for:
5.246e+05 × exp(−0.3098/0.07756) = 9663
1.573e+06 × exp(−0.3995/0.07756) = 9112
1.242e+06 × exp(−0.3835/0.07756) = 8846
8.51e+07 × exp(−0.7137/0.07756) = 8582
2.633e+06 × exp(−0.4509/0.07756) = 7859
7.427e+07 × exp(−0.7122/0.07756) = 7630
2.178e+06 × exp(−0.4403/0.07756) = 7458
1.035e+07 × exp(−0.5624/0.07756) = 7342
1.669e+06 × exp(−0.4214/0.07756) = 7289
4.45e+05 × exp(−0.3199/0.07756) = 7198
The other 4770 orderings add 1.589e+06.
Z = 1.67e+06, so F = −kT ln Z = -1.1113 eV for the cell, or -23.15 meV/atom. The mean ΔE is 0.4436 eV, so S = ln Z + ⟨ΔE⟩/kT = 14.328 + 5.720 = 20.048 k for the cell, against ln 34631152395840 = 31.176 k for a random arrangement.

For F1 against temperature: the mean energy and the free energy of the arrangements (meV/atom above the lowest state, without vibrations), their entropy and heat capacity (k per atom), the lowest ordering's share, and the Warren–Cowley parameters of nearest shared sites (Li-Na, Li-Cu, Li-Ga, Li-Ag, Na-Cu, Na-Ga, Na-Ag, Cu-Ga, Cu-Ag, Ga-Ag), which are negative where unlike neighbours are commoner than by chance. Where the atoms' sizes differ much, that shell can miss the longer bonds, and since the parameters are normalised by the overall composition they can then pass their usual bounds. An ordering's symmetry copies count as arrangements here. A random arrangement's entropy is 0.649 k per atom.
100 K: E +0.3, F -0.3, S 0.068, C 0.102, lowest 35%, α 0.99 0.99 0.35 1.00 0.90 0.91 -0.79 -1.77 1.00 0.62; 16% rests on samples worth 4 independent ones
200 K: E +2.1, F -1.5, S 0.208, C 0.248, lowest 3.2%, α -0.05 0.52 -1.27 0.84 0.81 -0.44 0.08 -0.57 0.99 -1.45; 78% rests on samples worth 62 independent ones
300 K: E +3.9, F -3.7, S 0.294, C 0.185, lowest 0.2%, α -0.69 0.40 -1.05 0.62 0.66 -0.88 0.29 -0.21 0.89 -1.76; 97% rests on samples worth 135 independent ones
450 K: E +5.9, F -7.9, S 0.357, C 0.119, lowest under 0.05%, α -0.61 0.54 -0.75 0.50 0.50 -0.94 0.12 -0.13 0.75 -1.38; 100% rests on samples worth 354 independent ones
600 K: E +7.1, F -12.8, S 0.385, C 0.081, lowest under 0.05%, α -0.49 0.60 -0.62 0.48 0.38 -1.00 -0.01 -0.09 0.70 -1.08; 100% rests on samples worth 502 independent ones
750 K: E +8.1, F -17.8, S 0.402, C 0.080, lowest under 0.05%, α -0.43 0.63 -0.54 0.47 0.31 -1.03 -0.09 -0.07 0.69 -0.89; 100% rests on samples worth 563 independent ones
900 K: E +9.3, F -23.1, S 0.418, C 0.093, lowest under 0.05%, α -0.40 0.64 -0.48 0.46 0.26 -1.05 -0.14 -0.04 0.68 -0.76; 100% rests on samples worth 591 independent ones
1050 K: E +10.6, F -28.6, S 0.433, C 0.108, lowest under 0.05%, α -0.37 0.63 -0.45 0.44 0.24 -1.06 -0.17 -0.02 0.67 -0.66; 100% rests on samples worth 577 independent ones
1200 K: E +12.0, F -34.3, S 0.448, C 0.119, lowest under 0.05%, α -0.34 0.61 -0.43 0.42 0.23 -1.07 -0.19 0.00 0.66 -0.59; 100% rests on samples worth 523 independent ones
1500 K: E +15.2, F -46.3, S 0.476, C 0.124, lowest under 0.05%, α -0.29 0.54 -0.42 0.38 0.22 -1.08 -0.20 0.04 0.66 -0.49; 100% rests on samples worth 383 independent ones
1800 K: E +18.3, F -58.9, S 0.498, C 0.113, lowest under 0.05%, α -0.25 0.44 -0.43 0.35 0.23 -1.08 -0.19 0.07 0.66 -0.42; 100% rests on samples worth 266 independent ones

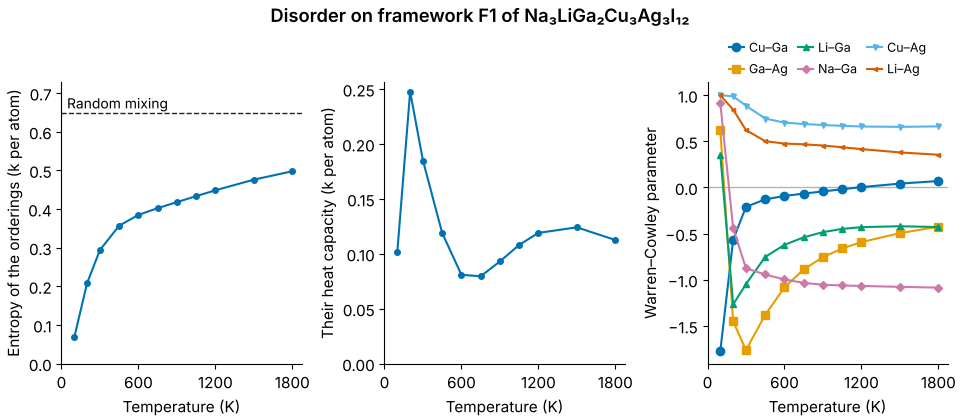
The orderings of framework F1 in equilibrium, without vibrations. Their entropy is 0.294 k per atom at 300 K and 0.418 at 900 K, against 0.649 for random mixing. A negative Warren–Cowley parameter means that unlike neighbours are commoner than by chance (the 6 largest of 10 pairs are shown).

The lowest ordering of F1:
P1; a 7.700, b 7.701, c 26.758, α 88.1, β 88.1, γ 69.2
Na 0.394 0.893 0.037
Na 0.408 0.907 0.865
Na 0.900 0.900 0.958
Na 0.892 0.394 0.037
Na 0.907 0.408 0.864
Na 0.400 0.400 0.957
Li 0.930 0.931 0.795
Li 0.429 0.430 0.795
Ga 0.381 0.881 0.684
Ga 0.812 0.813 0.647
Ga 0.881 0.381 0.684
Ga 0.311 0.312 0.648
Cu 0.717 0.717 0.214
Cu 0.713 0.213 0.298
Cu 0.689 0.689 0.540
Cu 0.206 0.207 0.375
Cu 0.213 0.713 0.298
Cu 0.189 0.189 0.538
Ag 0.707 0.707 0.371
Ag 0.695 0.190 0.466
Ag 0.722 0.225 0.136
Ag 0.217 0.216 0.218
Ag 0.190 0.695 0.466
Ag 0.225 0.721 0.136
I 0.581 0.580 0.460
I 0.636 0.139 0.040
I 0.569 0.095 0.376
I 0.607 0.079 0.221
I 0.577 0.577 0.289
I 0.621 0.621 0.130
I 0.650 0.650 0.952
I 0.552 0.052 0.549
I 0.656 0.156 0.869
I 0.661 0.160 0.722
I 0.655 0.655 0.779
I 0.542 0.542 0.612
I 0.085 0.084 0.457
I 0.139 0.636 0.041
I 0.095 0.569 0.376
I 0.080 0.606 0.221
I 0.077 0.077 0.302
I 0.119 0.119 0.126
I 0.150 0.150 0.952
I 0.052 0.552 0.549
I 0.156 0.657 0.869
I 0.159 0.661 0.722
I 0.156 0.156 0.779
I 0.042 0.043 0.610
Na has 6 I at 3.11–3.31 Å; Li has 5 I at 2.87–2.96 Å; Ga has 5 or 6 I at 2.94–3.60 Å; Cu has 4 I at 2.60–2.63 Å; Ag has 4 I at 2.75–2.88 Å.
Volume 30.88 Å³/atom. Energy 0.0 meV/atom.

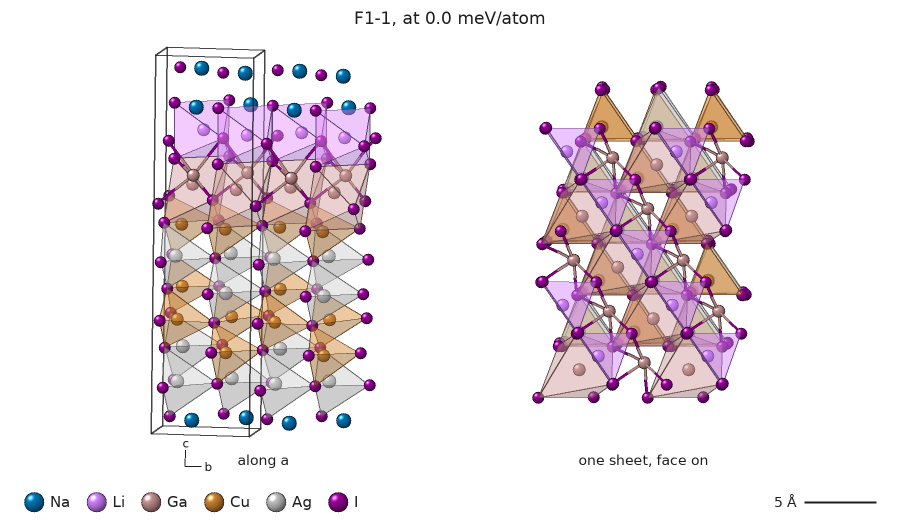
F1-1, at 0.0 meV/atom, seen along a (left) and as one sheet, face on (right), with its conventional cell outlined. Polyhedra are drawn round Li, Ga, Cu and Ag where four to nine neighbours enclose it, and the bonds of Na are left out.

The special quasirandom structure of F1, relaxed:
P1; a 8.097, b 8.316, c 26.170, α 95.8, β 92.4, γ 115.5
Na 0.394 0.869 0.574
Na 0.861 0.874 0.950
Na 0.326 0.278 0.355
Na 0.929 0.752 0.164
Na 0.322 0.341 0.528
Na 0.292 0.351 0.880
Li 0.869 0.785 0.485
Li 0.857 0.452 0.978
Ga 0.341 0.845 0.403
Ga 0.451 0.068 0.210
Ga 0.880 0.626 0.341
Ga 0.848 0.440 0.615
Cu 0.365 0.543 0.219
Cu 0.848 0.255 0.441
Cu 0.116 0.843 0.694
Cu 0.925 0.990 0.752
Cu 0.846 0.885 0.651
Cu 0.898 0.369 0.842
Ag 0.391 0.923 0.020
Ag 0.888 0.152 0.272
Ag 0.028 0.262 0.100
Ag 0.404 0.939 0.844
Ag 0.402 0.447 0.059
Ag 0.127 0.323 0.713
I 0.073 0.590 0.484
I 0.770 0.137 0.013
I 0.664 0.173 0.349
I 0.782 0.049 0.167
I 0.177 0.508 0.296
I 0.245 0.625 0.140
I 0.237 0.559 0.980
I 0.577 0.141 0.501
I 0.785 0.032 0.840
I 0.740 0.125 0.691
I 0.196 0.568 0.809
I 0.263 0.635 0.660
I 0.060 0.089 0.439
I 0.776 0.654 0.050
I 0.566 0.642 0.414
I 0.645 0.486 0.231
I 0.090 0.946 0.281
I 0.300 0.119 0.100
I 0.263 0.035 0.931
I 0.660 0.693 0.565
I 0.711 0.508 0.887
I 0.779 0.640 0.717
I 0.289 0.119 0.767
I 0.174 0.073 0.616
Na has 4 or 5 I at 2.97–3.40 Å; Li has 4 I at 2.68–2.81 Å; Ga has 5 I at 2.99–3.64 Å (uncounted ones from 3.73); Cu has 3 or 4 I at 2.52–2.87 Å; Ag has 4 or 5 I at 2.78–3.25 Å.
Volume 32.83 Å³/atom. Energy +48.9 meV/atom.

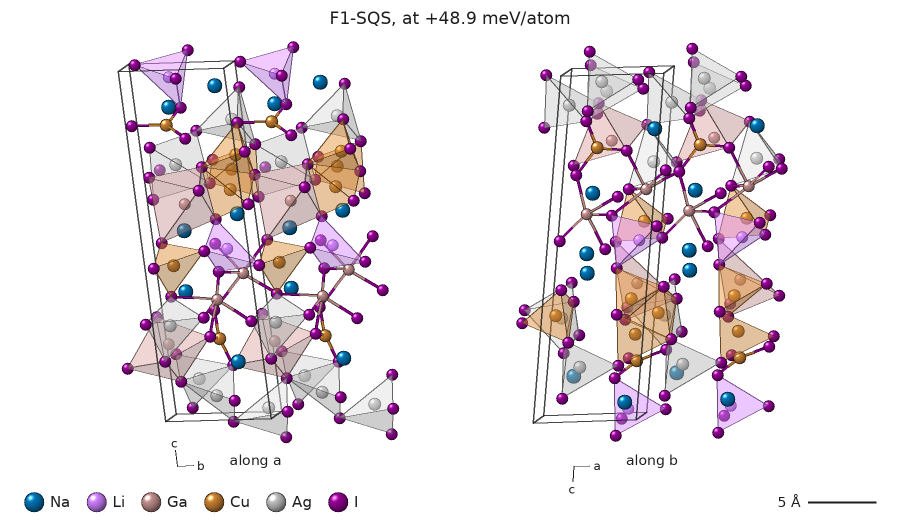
F1-SQS, at +48.9 meV/atom, seen along a (left) and along b (right), with its conventional cell outlined. Polyhedra are drawn round Li, Ga, Cu and Ag where four to nine neighbours enclose it, and the bonds of Na are left out.

## Competing phases

611 phases of these elements were relaxed in the same potential. They are known or predicted structures, some with an element swapped. The lowest mixture of them with the composition Na3LiGa2Cu3Ag3I12, by shares of the atoms, with formation energies in eV per atom:
0.0833 of LiI (P63mc), -1.4208
0.5000 of GaCuI4 (I-4), -0.5330
0.0417 of Cu (Fm-3m), 0.0000
0.1250 of Ag (Fm-3m), 0.0000
0.2500 of NaI (Fm-3m), -1.4988
The mixture's formation energy is -0.7596 and that of the lowest state of Na3LiGa2Cu3Ag3I12 is -0.6902 eV per atom, so the crystal lies 69.4 meV/atom above the mixture at 0 K, without zero-point energy. At 0 K in this potential, Na3LiGa2Cu3Ag3I12 is unstable against decomposition into LiI, GaCuI4, Cu, Ag and NaI. A competing phase that the list lacks would raise that height.

Other phases, with the space group that each started in, its formation energy in eV per atom and its height in meV per atom above that mixture's plane, which isn't unique, as the mixture has fewer phases than elements:
CuI (F-43m) -0.319, 0
GaCuI4 (P-42c) -0.532, +1
Ag (P63/mmc) 0.001, +2
Cu (P63/mmc) 0.003, +3
LiI (Fm-3m) -1.417, +4
Ag (P63/mmc) 0.004, +4
GaCu18 (R-3) -0.029, +5
CuI (P63mc) -0.314, +5
CuI (P3m1) -0.314, +5
LiGaI4 (P21/c) -0.895, +5
GaAgI4 (I-4) -0.527, +6
GaCu19 (P4/mmm) -0.026, +6
Li4AgI5 (P3m1) -1.194, +7
LiI (P63/mmc) -1.414, +7
NaGaI4 (P21/c) -0.919, +7
Na4LiI5 (R-3m) -1.476, +7
LiCu4I5 (P3m1) -0.532, +8
Cu (P63/mmc) 0.008, +8
GaCu15 (P4/mmm) -0.032, +8
Na5LiI6 (C2/m) -1.478, +8
Li4CuI5 (R3m) -1.192, +8
GaCu11 (Cmmm) -0.045, +9
Li3AgI4 (I-42m) -1.136, +10
NaGaI4 (Pnma) -0.916, +10
GaCu7 (Fm-3m) -0.070, +10
NaLi5I6 (C2/m) -1.423, +11
Li3CuI4 (I-42m) -1.134, +11
GaCu8 (I4/mmm) -0.060, +11
GaCu5 (P-62m) -0.096, +12
LiGaI4 (I-4) -0.889, +12
Li2AgI3 (Cc) -1.042, +12
Na3LiI4 (Cmmm) -1.468, +12
LiCu2I3 (Cc) -0.674, +12
Li2CuI3 (Cc) -1.041, +13
CuAgI2 (I-42d) -0.306, +13
Na2LiI3 (Immm) -1.459, +14
Na2Li3I5 (C2) -1.438, +14
CuAg2I3 (Cmc21) -0.304, +14
LiCuI2 (I-42d) -0.855, +14
NaI (P63/mmc) -1.483, +15
LiAgI2 (P3m1) -0.854, +16
NaLi4I5 (I4/mmm) -1.420, +16
GaCu4 (Pnma) -0.113, +17
NaGaI4 (P212121) -0.909, +17
CuAg3I4 (I-42m) -0.301, +18
CuAg9 (P4/mmm) 0.018, +18
Cu19Ag (P-1) 0.018, +18
LiAg4I5 (P3m1) -0.521, +19
LiAg2I3 (Cc) -0.667, +19
GaCu5 (Cmmm) -0.089, +19
Na4AgI5 (R-3m) -1.243, +19
AgI (P63mc) -0.299, +20
CuAg8 (I4/mmm) 0.020, +20
LiAg3I4 (I-42m) -0.574, +20
AgI (F-43m) -0.298, +21
Ga2Cu13 (P-1) -0.065, +21
CuAg7 (P4/mmm) 0.023, +23
Na5AgI6 (C2/m) -1.280, +23
GaCu3 (Pmmn) -0.138, +23
CuAg4 (P4/nmm) 0.023, +23
LiCu3I4 (P-43m) -0.568, +26
Cu2Ag7 (I4/mmm) 0.026, +26
CuAg6 (I4/mmm) 0.026, +26
GaCu3 (P63/mmc) -0.136, +26
NaLi3I4 (Pmn21) -1.414, +26
Cu3Ag7 (P4/mmm) 0.027, +27
CuAg4I5 (R3m) -0.292, +27
CuAg3 (P4/nmm) 0.029, +29
GaCu3 (I4/mmm) -0.132, +30
CuAg2 (I4/mmm) 0.030, +30
LiGaI3 (P21/m) -0.923, +30
CuAg5 (P4/mmm) 0.030, +30
Cu2Ag3 (P4/nmm) 0.030, +30
CuAg (P4/nmm) 0.031, +31
Cu9Ag (Pmmm) 0.031, +31
Cu2Ag5 (I4/mmm) 0.033, +33
Cu3Ag5 (P4/mmm) 0.034, +34
Cu4Ag5 (I4/mmm) 0.034, +34
Cu8Ag (I4/mmm) 0.034, +34
NaGaI3 (P21/m) -0.948, +36
Cu3Ag2 (P4/nmm) 0.037, +37
Cu5Ag4 (I4/mmm) 0.037, +37
NaLi2I3 (Cc) -1.410, +37
Cu7Ag (Pmmm) 0.038, +38
Cu3Ag4 (I4/mmm) 0.038, +38
Cu3Ag17 (P1) 0.039, +39
Cu4Ag (P4/nmm) 0.039, +39
Cu7Ag3 (P4/mmm) 0.039, +39
Cu2Ag (I4/mmm) 0.040, +40
Ga4Cu15Ag (P4/mmm) -0.088, +41
Na2Li3I5 (C2/m) -1.411, +41
Cu7Ag2 (I4/mmm) 0.041, +41
Cu5Ag3 (P4/mmm) 0.041, +41
Cu3Ag (P4/nmm) 0.043, +43
Ga3Cu8 (C2/m) -0.132, +44
NaAg4I5 (P3m1) -0.509, +46
GaCu4 (P213) -0.083, +46
Ga2Cu7 (P-62m) -0.098, +46
Na2AgI3 (Pnma) -1.057, +49
GaI3 (P21/c) -0.590, +50
NaAg3I4 (Pmn21) -0.563, +50
Na3LiI4 (Cmcm) -1.428, +51
NaLiI2 (I-42d) -1.408, +52
Ga4Cu9 (P-43m) -0.147, +52
Cu5I6 (C2) -0.295, +53
Ga3Cu13 (Amm2) -0.065, +56
Na5GaI6 (C2/m) -1.299, +57
Ga3Cu7 (P-1) -0.135, +59
GaAg8 (I4/mmm) -0.012, +60
NaAg2I3 (Cc) -0.652, +60
CuI (I4/m) -0.258, +61
GaAg7 (Fm-3m) -0.015, +66
GaI3 (P-1) -0.574, +66
GaI3 (C2/m) -0.574, +66
Na4GaI5 (C2/m) -1.261, +66
Cu4I5 (I-4) -0.287, +67
NaCu2I3 (Pnma) -0.643, +70
Ga2Ag13 (P-1) -0.016, +71
NaAgI2 (I-42d) -0.834, +74
NaLi2I3 (P-4m2) -1.372, +75
Cu13I15 (Cm) -0.266, +76
NaCu2I3 (Cmcm) -0.633, +80
Na3GaI4 (I4/mmm) -1.203, +81
Ga5Cu13 (Pm) -0.095, +84
Ga3I7 (Pna21) -0.556, +85
GaAg5 (C2/m) -0.020, +88
GaI2 (R3c) -0.553, +88
Cu3I4 (P-43m) -0.273, +91
GaCu2 (P-62m) -0.124, +92
Cu16I19 (Cm) -0.254, +92
GaI2 (Pnna) -0.547, +94
GaAg6 (R-3m) 0.010, +102
GaI2 (C2/m) -0.537, +104
Ag16I19 (Cm) -0.242, +104
Ga2Ag7 (P-62m) -0.039, +104
GaAg4 (I4/m) -0.023, +106
GaCu2 (Cmc21) -0.109, +107
LiCu19 (P-1) 0.000, +110
Ga2CuI8 (P21/c) -0.468, +114
Cu5I7 (C2) -0.255, +117
Cu2AgI4 (I-4) -0.245, +119
LiAg15 (P-6m2) -0.017, +120
Ga7Cu10 (C2/m) -0.146, +121
Ag13I15 (Cm) -0.219, +123
Cu2AgI4 (P-42m) -0.241, +124
GaAg3 (R3) -0.034, +127
Ga3Cu5 (Cmcm) -0.113, +130
Ga5Ag13 (P1) -0.046, +133
Ag14I19 (Cm) -0.232, +135
Ga2I3 (P21/c) -0.505, +136
LiCu15 (P4/mmm) 0.000, +137
LiGa4Cu15 (P4/mmm) -0.102, +138
GaAg3 (P63/mmc) -0.021, +140
CuAg2I4 (I-4) -0.223, +142
LiCu2I4 (P-42m) -0.537, +142
GaAg3 (P-6m2) -0.019, +143
LiCu15 (P-6m2) 0.006, +144
LiGaCu14 (Amm2) -0.034, +144
LiGaAg14 (Amm2) -0.032, +146
Ga9Cu11 (P2/m) -0.139, +152
Ga9Cu11 (C2/m) -0.138, +154
Ga2Cu3 (C2/m) -0.103, +156
Cu2I3 (Imm2) -0.227, +156
GaAg2 (P-62m) -0.059, +157
Ga3Ag8 (C2/m) -0.020, +157
Ga2Ag5 (C2/c) -0.026, +159
LiGa3Cu12 (P4/mmm) -0.095, +164
GaAg2 (Cmc21) -0.043, +172
Ga3Ag7 (C2/m) -0.019, +175
Ag3I4 (I-42m) -0.188, +176
LiCu11 (C2/m) -0.001, +183
GaAg2 (Cmcm) -0.030, +186
GaCu (C2/m) -0.136, +188
Ga6Cu6Ag (Immm) -0.106, +193
LiAg8 (I4/mmm) -0.038, +207
LiGa2Cu8 (C2/m) -0.108, +210
LiAg7 (Fm-3m) -0.042, +233
Ag2I3 (R-3c) -0.148, +235
GaCu (Pnma) -0.085, +238
Ga3Ag5 (Pmm2) 0.000, +243
LiCu8 (P-1) -0.001, +244
AgI2 (P-1) -0.180, +245
Ga5Ag7 (C2/m) -0.023, +247
LiGa2Cu6 (C2/m) -0.141, +248
Li2Ag13 (P-1) -0.044, +250
NaAg12 (I4/mmm) 0.077, +259
LiGa2Ag8 (C2/m) -0.058, +260
CuI2 (C2/m) -0.164, +261
LiGaCu6 (P-6m2) -0.085, +271
LiCu7 (P-1) -0.002, +273
LiGa2Cu5 (P4/mmm) -0.160, +277
LiGa6Cu6 (Immm) -0.185, +284
Ga4Cu3 (C2/m) -0.081, +288
GaAg (Pmmn) -0.034, +290
CuI2 (P-4m2) -0.133, +292
LiAg6 (R-3m) -0.022, +293
LiGaAg6 (C2/m) -0.063, +293
NaAg8 (I4/mmm) 0.035, +297
LiGa2Ag6 (C2/m) -0.090, +299
LiCuI4 (P21/c) -0.489, +303
GaAg (P-6m2) -0.020, +304
GaAg (Pnma) -0.016, +308
LiAg5 (Cmmm) -0.059, +309
GaAg (R-3m) -0.015, +309
LiCu6 (R-3) -0.002, +313
Ga3Cu2 (C2/c) -0.074, +314
Ga3Cu2 (P-3m1) -0.072, +317
Ga2Cu (P4/mmm) -0.110, +321
NaGa6Cu6 (Immm) -0.157, +323
Na2Ag17 (R-3m) 0.076, +324
NaAg7 (Fm-3m) 0.033, +328
Ga2Cu (Fm-3m) -0.100, +331
Ga2Cu (I4/mcm) -0.100, +332
CuI2 (P42/mmc) -0.090, +335
LiGa2Cu4 (P1) -0.154, +346
NaGa4Ag8 (I4/mmm) -0.034, +346
Li3Ag13 (Amm2) -0.061, +353
Li2Ga3Cu7 (Fmmm) -0.176, +353
LiCu5 (C2/m) -0.004, +363
LiGa8Cu6 (R-3) -0.128, +364
LiAg4 (I4/m) -0.075, +365
LiGa7Cu5 (Imm2) -0.150, +368
LiI3 (R-3m) -0.661, +369
LiI3 (Pnma) -0.646, +384
GaI7 (P21) -0.255, +384
CuI3 (P-1) -0.093, +385
Li2Ga3Ag7 (Fmmm) -0.140, +389
Ga7Cu3 (Im-3m) -0.061, +392
NaGa7Cu5 (Imm2) -0.134, +396
NaI3 (Pnma) -0.672, +397
Ga4CuAg (P4/mmm) -0.024, +407
LiGaAg3 (C2/c) -0.154, +417
Li3Cu13 (Amm2) 0.004, +417
LiGaCu3 (P-1) -0.148, +422
Li2Ag7 (P-62m) -0.063, +426
AgI4 (P1) -0.082, +428
Ga2Ag (P4/mmm) 0.000, +431
Li2GaAg6 (P42/mnm) -0.130, +432
LiGa2Cu3 (C2/m) -0.147, +436
LiCu4 (I4/m) 0.000, +440
LiI4 (P21/c) -0.510, +441
NaI4 (P21/c) -0.540, +442
Ga3Cu (Immm) -0.041, +444
LiGa4Ag4 (I4/mmm) -0.085, +448
LiAg3 (I4/mmm) -0.095, +456
NaAg5 (P6/mmm) 0.064, +458
LiAg3 (P63/mmc) -0.089, +462
LiAg3 (Pm-3m) -0.087, +464
Cu2I5 (I4/mmm) 0.013, +468
Li2GaCu6 (C2/m) -0.080, +482
Ga4Cu (Ibam) -0.030, +487
Li2Ga3Cu5 (C2/c) -0.146, +488
Li2Ga2Cu5 (C2/m) -0.134, +499
NaGa2Ag4 (P42/mnm) -0.022, +500
Li3Ag8 (C2/m) -0.100, +501
Li2GaAg5 (Pbam) -0.129, +503
Ga5Cu (I4/mcm) -0.032, +507
LiGaAg2 (Fm-3m) -0.206, +507
LiGa4Cu2 (P4/mmm) -0.175, +509
LiGaCu2 (Fm-3m) -0.203, +510
LiGa2Cu2 (C2/c) -0.189, +510
AgI7 (P-1) -0.042, +516
Li2Ga3Cu4 (C2/m) -0.182, +523
LiI7 (P-1) -0.308, +525
Li2Ag5 (C2/m) -0.102, +528
CuI7 (P-1) -0.023, +535
Li2Ga3Ag4 (C2/m) -0.169, +536
Li2Ag5 (C2/c) -0.085, +544
Li2Cu7 (R-3m) 0.062, +552
LiCu3 (I4/mmm) 0.001, +552
Li3Ga2Ag6 (P-1) -0.167, +552
LiGa2Ag2 (C2/m) -0.147, +553
LiCu3 (Pm-3m) 0.006, +558
Li3Ag7 (C2/m) -0.103, +558
Li2GaCu5 (Pbam) -0.073, +559
LiCu3 (P63/mmc) 0.011, +562
Li3Ag7 (C2/m) -0.098, +563
Na2Ag7 (R-3m) 0.041, +566
AgI11 (P1) -0.015, +570
LiGa6Cu2 (P-3m1) -0.101, +575
NaGa3Cu2 (Cmcm) -0.119, +598
NaGa4Cu2 (Pnma) -0.104, +603
Li3Cu8 (P-1) 0.002, +603
Li2Ga2Cu3 (C2/m) -0.196, +618
LiAg2 (Fddd) -0.110, +625
LiAg2 (Pnma) -0.107, +628
I2 (Cmce) 0.000, +638
LiGa5Cu (P4/mmm) -0.139, +638
Ga (Cmce) 0.000, +647
NaGa4Ag2 (Pnma) -0.057, +649
LiGa2Cu (Cmcm) -0.224, +651
NaAg3 (I4/mmm) 0.063, +653
NaGa6Cu (P4/mmm) -0.118, +662
Ga (I4/mmm) 0.017, +664
Li4GaAg7 (P-1) -0.122, +667
Ga (Cmcm) 0.020, +667
Ga (Cmcm) 0.021, +668
Li2Cu5 (C2/m) 0.040, +669
Li3Ga2Ag4 (C2/m) -0.209, +669
Li3Ga8Cu3 (Immm) -0.173, +669
Li3Cu7 (C2/m) 0.010, +671
Na3Ga2Ag7 (R-3m) -0.011, +687
Li4Ag7 (Immm) -0.109, +692
Li3Ga2Cu4 (P-3m1) -0.184, +694
LiGa2Ag (P4/mmm) -0.174, +701
Li2Ga3Ag2 (C2/m) -0.202, +705
Li2GaCu3 (R-3m) -0.136, +707
Li3Ga9Cu2 (Immm) -0.180, +708
Li2Ga3Cu2 (C2/m) -0.199, +708
Li3Ag5 (Cmmm) -0.113, +714
Li3Ag5 (I-4m2) -0.112, +714
NaGa6Ag (P4/mmm) -0.065, +715
Li2Ga8Cu (P4/mmm) -0.156, +715
Li2GaAg3 (R-3m) -0.110, +732
LiCu2 (Fd-3m) -0.002, +733
LiGaCu (P63/mmc) -0.217, +733
Li3CuAg4 (I4/mmm) -0.088, +738
Li3GaAg4 (I4/mmm) -0.164, +743
LiGaAg (P63/mmc) -0.197, +753
I2 (Immm) 0.119, +756
NaLiAg4 (F-43m) -0.002, +759
Li2Ag3 (C2/c) -0.120, +762
Li13Ga21Cu6 (Im-3) -0.291, +765
Na3Ga8Ag3 (Immm) -0.105, +770
Li2Ga5Ag (Pbam) -0.184, +771
Li3Ga2Cu3 (R3m) -0.217, +772
Li2Ag3 (I4/mmm) -0.106, +776
NaAg2 (Fd-3m) -0.009, +778
I2 (I4/mmm) 0.141, +779
Li3Ga4Cu2 (C2/m) -0.240, +782
NaAg2 (P63/mmc) 0.000, +787
Li3Ga14 (R3m) -0.130, +791
LiGa6 (P4/mmm) -0.075, +794
Li3Ga4Ag2 (C2/m) -0.227, +795
Li5Ag7 (P-1) -0.123, +795
Li13Ga21Ag6 (Im-3) -0.255, +801
NaGa6 (P4/mmm) -0.090, +802
Li2Ga7 (Cm) -0.189, +804
Na3Ga9Ag2 (Immm) -0.114, +808
Li4Cu7 (P1) 0.010, +811
Li5Ag7 (C2/m) -0.107, +811
Li2Ga3Cu (C2/c) -0.246, +812
Li5CuAg6 (Immm) -0.104, +814
Li5GaAg6 (Immm) -0.155, +817
Li3Ag4 (C2/m) -0.125, +820
Li2Ga3Ag (Fmmm) -0.236, +822
Li3Ag4 (R-3) -0.121, +824
NaGa7 (R-3m) -0.035, +826
NaGa2Ag (Cmcm) -0.081, +832
Na2GaAg3 (R-3m) -0.062, +832
LiGa4 (I4/mmm) -0.124, +834
Li5Ga2Ag5 (C2/m) -0.190, +836
NaGa4 (I4/mmm) -0.148, +842
Li2GaCu2 (C2/m) -0.164, +847
Li3Cu5 (Immm) 0.023, +850
Li4Ag5 (C2/m) -0.129, +851
Li3Ga11 (Immm) -0.129, +851
LiGa3 (Pm-3m) -0.185, +852
Li4Ag5 (C2/m) -0.125, +854
Na2GaAg3 (P63/mmc) -0.032, +862
Na2Ga3Cu2 (C2/m) -0.089, +863
Li3Ga2Ag2 (R-3m) -0.266, +863
Li5Ag6 (C2/m) -0.130, +872
Li3Ga2Cu2 (R-3m) -0.249, +880
Li2Ga2Cu (R-3m) -0.260, +881
Na3Ga14 (R3m) -0.066, +884
Li4GaAg4 (I4/mmm) -0.166, +886
Li2Cu3 (P-1) 0.008, +889
Li5Ga2Cu5 (C2/m) -0.135, +891
Li2Ga2Ag (R-3m) -0.249, +892
Li3Ga7 (R-3m) -0.218, +896
Na5Ga19 (I4/m) -0.107, +897
Li4Ga2Ag3 (P-1) -0.223, +901
Na3Ga11 (Immm) -0.106, +908
Na2Ga7 (Cm) -0.117, +911
NaGaAg (Imma) -0.084, +919
LiGa2 (P63/mmc) -0.247, +919
Na3Li2Ag7 (R-3m) -0.017, +940
Li4Ga2Cu3 (C2/m) -0.178, +945
Li5Cu7 (C2/m) 0.031, +949
NaGa3 (Cmcm) -0.125, +950
Li3Cu4 (R3) 0.013, +958
LiAg (I41/amd) -0.139, +963
LiAg (Pm-3m) -0.136, +966
Li4GaCu4 (I4/mmm) -0.077, +975
LiAg (I41/amd) -0.117, +985
Li2GaAg (F-43m) -0.266, +998
Li3Ga5 (Cmmm) -0.232, +999
Li6GaAg5 (C2/m) -0.155, +1001
Li2GaAg (Pmma) -0.260, +1003
Li6CuAg5 (Immm) -0.097, +1005
Li5GaAg4 (P4/mmm) -0.161, +1005
NaGa3 (I-4m2) -0.069, +1006
Li5CuAg4 (P4/mmm) -0.092, +1010
Li6Cu7 (R-3m) -0.007, +1010
Na2Ga3Ag (Cm) -0.098, +1012

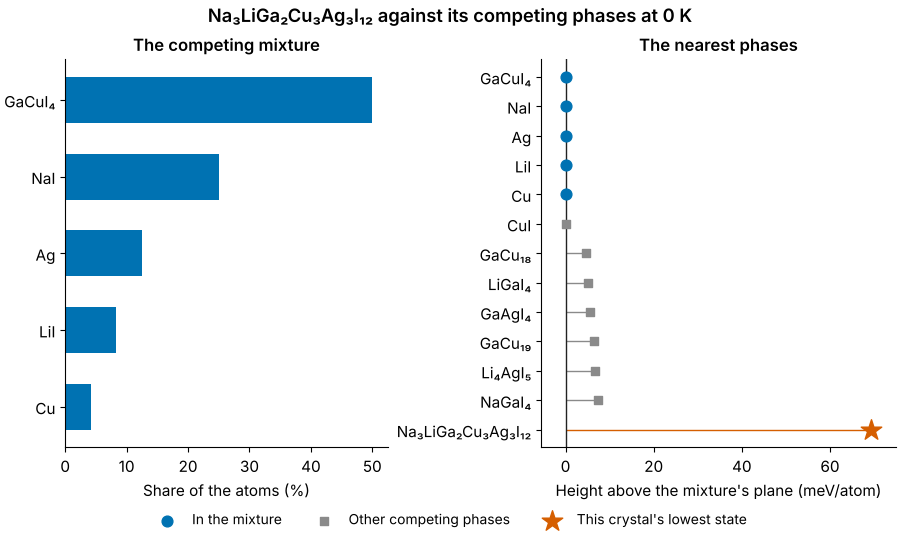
At 0 K the lowest state of Na3LiGa2Cu3Ag3I12 lies 69.4 meV/atom above the lowest mixture of the competing phases that were tried, which by shares of the atoms is 50% GaCuI4, 25% NaI, 12% Ag, 8.3% LiI and 4.2% Cu. On the right, the lowest form of each nearby phase is set against a plane through the mixture's energies. With fewer phases than elements that plane isn't unique, so the other phases' heights depend on its choice.

## The polymorphs against temperature

A polymorph is one ordered structure, or one framework with all its orderings, and states of nearly the same structure count as one. Its free energy is its static energy, with the free energy of its own orderings if it has any, plus harmonic vibrations, which for a framework are interpolated between those of up to three orderings. The symmetry copies of a framework's lowest ordering don't count as entropy in it. Polymorphs don't mix: at each temperature the crystal takes the one of lowest free energy. The harmonic estimate flatters floppy frameworks, above all when hot, and knows nothing of melting. Orderings are worked out for only a few frameworks at most, so any other polymorph has no entropy of mixing, and its free energy is an upper bound.

The polymorphs in order of free energy at 300 K, with the space group (at a tolerance of its own, so it can differ from the other tables') and the volume in Å³/atom of the lowest state, and the energy in meV per atom above the products: static, and then the free energy at 100, 300, 600 and 900 K:
F1, Cm, 30.88: +69.4; +62.9, +50.2, +33.0, +42.9 (orderings of one framework)
S193, P1, 30.96: +72.5; +65.6, +55.3, +45.8, +65.1 (its lowest state is S148)
S42, P1, 30.72: +70.7; +64.5, +55.4, +48.4, +70.2 (its lowest state is S30)
S110, P1, 30.99: +72.1; +65.5, +55.8, +47.9, +68.8
S123, Pm, 29.90: +72.3; +65.7, +56.3, +48.7, +70.0
S167, P1, 31.61: +73.0; +66.6, +56.6, +47.5, +66.5 (vibrations borrowed from the most alike state)
S480, P1, 30.20: +76.2; +68.3, +56.9, +46.2, +64.3
S265, Pm, 30.41: +73.6; +67.0, +57.0, +48.5, +68.1 (its lowest state is S227; vibrations borrowed from the most alike state)
S492, P1, 30.75: +76.2; +68.5, +57.1, +46.3, +64.3 (its lowest state is S484)
S130, Pm, 29.88: +72.4; +66.0, +57.2, +50.4, +72.4
S107, Pm, 30.00: +72.1; +65.9, +57.3, +50.8, +73.2
S115, Pm, 29.99: +72.1; +66.0, +57.3, +50.9, +73.2 (its lowest state is S108)
S119, P1, 30.24: +72.3; +66.1, +57.4, +50.8, +73.1
S282, P1, 31.52: +73.2; +67.2, +57.6, +49.2, +69.8 (its lowest state is S185)
S250, P1, 30.89: +73.9; +67.3, +57.8, +48.6, +66.2 (vibrations borrowed from the most alike state)
S512, P1, 30.91: +76.6; +69.0, +57.8, +47.6, +66.2
S155, Pm, 29.92: +72.6; +66.4, +57.9, +51.5, +74.1
S634, P1, 30.20: +77.9; +69.9, +58.0, +46.7, +64.0
S683, P1, 30.86: +78.4; +70.7, +59.4, +49.0, +67.3
S839, P1, 31.26: +80.0; +72.2, +60.1, +48.6, +65.9 (vibrations borrowed from the most alike state)
S928, P1, 30.41: +80.7; +72.5, +60.3, +48.4, +65.2 (vibrations borrowed from the most alike state)
S1095, P1, 30.25: +82.1; +73.9, +61.7, +49.8, +66.7 (vibrations borrowed from the most alike state)
S1245, P1, 29.79: +83.2; +74.9, +62.5, +50.2, +66.8 (vibrations borrowed from the most alike state)
S1136, P1, 29.94: +82.5; +75.2, +64.8, +55.6, +75.2 (vibrations borrowed from the most alike state)

Would Na3LiGa2Cu3Ag3I12 split into other compounds? At each temperature in K, its lowest polymorph, that polymorph's free energy in meV per atom above the products', so that it splits where this is positive, and the reaction:
0 (static): S1, +69.4; Na3LiGa2Cu3Ag3I12 → LiI + 2 GaCuI4 + Cu + 3 Ag + 3 NaI
100: F1, +62.9; Na3LiGa2Cu3Ag3I12 → 2 GaCuI4 + Cu + 3 Ag + 3 NaI + LiI
200: F1, +57.1; Na3LiGa2Cu3Ag3I12 → 2 GaCuI4 + Cu + 3 Ag + 3 NaI + LiI
300: F1, +50.2; 3 Na3LiGa2Cu3Ag3I12 → 4 Ag + 9 NaI + 5 GaAgI4 + GaCu5 + 3 LiI + 4 CuI
450: F1, +41.1; 2 Na3LiGa2Cu3Ag3I12 → 3 NaI + GaCu5 + 6 AgI + 3 NaGaI4 + 2 LiI + CuI
600: F1, +33.0; 7 Na3LiGa2Cu3Ag3I12 → 11 NaI + 4 GaCu4 + 21 AgI + 10 NaGaI4 + 7 LiI + 5 CuI
750: F1, +33.1; 3 Na3LiGa2Cu3Ag3I12 → 4 Cu + 9 NaI + GaCu5 + 9 AgI + 3 LiI + 5 GaI3 (gas)
900: F1, +42.9; Na3LiGa2Cu3Ag3I12 → 3 Cu + Ag + 2 AgI + Na3LiI4 + 2 GaI3 (gas)

In this potential, at 100 and 200 K Na3LiGa2Cu3Ag3I12 is unstable, and would split into Ag, Cu, GaCuI4, LiI and NaI; at 300 K it is unstable, and would split into Ag, CuI, GaAgI4, GaCu5, LiI and NaI; at 450 K it is unstable, and would split into AgI, CuI, GaCu5, LiI, NaGaI4 and NaI; at 600 K it is unstable, and would split into AgI, CuI, GaCu4, LiI, NaGaI4 and NaI; at 750 K it is unstable, and would split into AgI, Cu, GaCu5, LiI, NaI and GaI3 gas; at 900 K it is unstable, and would split into Ag, AgI, Cu, Na3LiI4 and GaI3 gas. The products are the lowest mixture of the competing phases at each temperature, as ordered harmonic solids or ideal gases at 1 bar. There are no liquids, so a temperature at which a gas appears is rough. They form no solid solutions, which flatters a hot crystal. Nothing here says how fast it would split. Among the products at 0 K, NaI came from a known structure with an element swapped.

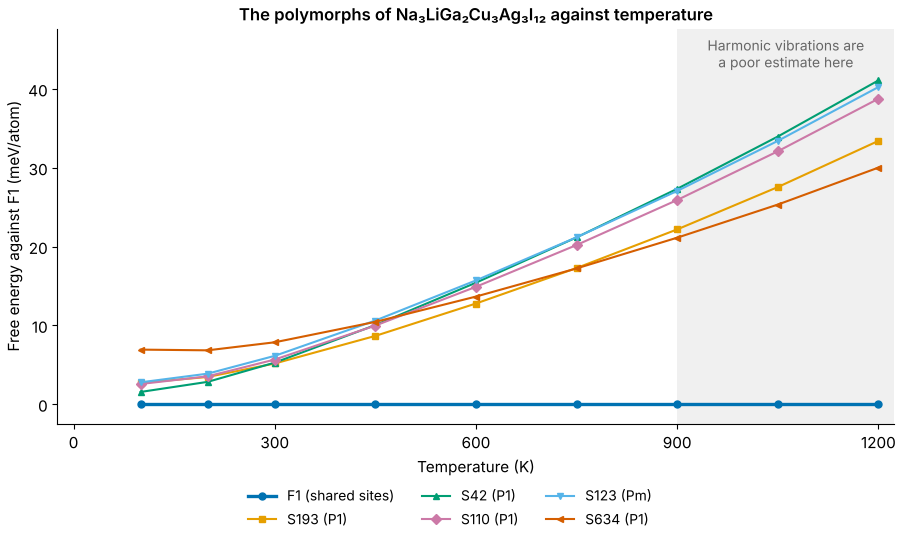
The free energies of the 6 polymorphs that come nearest to the lowest at some temperature up to 900 K, each with harmonic vibrations and any orderings of its own. The lowest is F1 from 100 to 900 K. The next is S193 at 300 K, 5.2 meV/atom higher, and S634 at 900 K, 21.1 meV/atom higher.

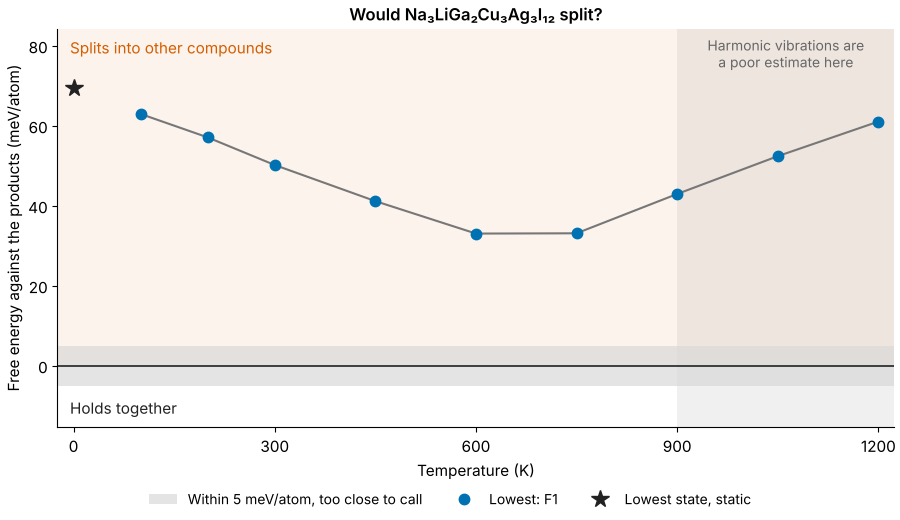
The free energy of the lowest polymorph against the lowest products at each temperature, in the learned potential with harmonic vibrations on both sides. It lies at +50.2 meV/atom at 300 K and +42.9 at 900 K. The products are Ag, CuI, GaAgI4, GaCu5, LiI and NaI at 300 K, and Ag, AgI, Cu, Na3LiI4 and GaI3 gas at 900 K. They form no solid solutions, and nothing is allowed to melt.
